# The orderings of Si3SnHgSe9 on framework F3

The nominal charges in Si3SnHgSe9 are Si +4, Sn +4, Hg +2 and Se -2. This lists ways in which its elements can be arranged on one framework, each relaxed, atoms and cell together. These energies come from a learned interatomic potential, not from DFT, and are for static structures at zero pressure.

Framework F3 was taken from state S41. In its cell of 56 atoms, Si and Sn share sites, which gives 1820 arrangements. With the shared sites taken as alike it has space group P-1, and 4 symmetry operations map the cell on itself. Symmetry leaves 476 distinct ones, and all were relaxed.

The mean cell, in Å and degrees: a 9.360, b 11.246, c 15.944, α 105.7, β 73.3, γ 102.3
Its other atoms, in fractional coordinates:
Hg 0.137 0.460 0.293
Hg 0.364 0.043 0.708
Hg 0.637 0.959 0.292
Hg 0.864 0.541 0.708
Se 0.104 0.805 0.223
Se 0.387 0.693 0.777
Se 0.653 0.516 0.569
Se 0.134 0.879 0.004
Se 0.850 0.983 0.429
Se 0.360 0.616 0.001
Se 0.780 0.870 0.662
Se 0.507 0.039 0.898
Se 0.719 0.631 0.339
Se 0.992 0.455 0.101
Se 0.623 0.447 0.793
Se 0.610 0.146 0.633
Se 0.756 0.720 0.118
Se 0.890 0.358 0.367
Se 0.028 0.708 0.442
Se 0.470 0.795 0.557
Se 0.879 0.049 0.205
Se 0.746 0.787 0.883
Se 0.610 0.306 0.224
Se 0.896 0.194 0.774
Se 0.153 0.020 0.569
Se 0.637 0.382 0.002
Se 0.346 0.483 0.433
Se 0.860 0.117 0.994
Se 0.279 0.370 0.661
Se 0.008 0.541 0.899
Se 0.221 0.129 0.339
Se 0.500 0.958 0.099
Se 0.123 0.949 0.793
Se 0.110 0.641 0.632
Se 0.253 0.218 0.119
Se 0.390 0.858 0.368
Se 0.529 0.205 0.444
Se 0.973 0.293 0.558
Se 0.379 0.554 0.210
Se 0.244 0.280 0.883
The shared sites:
1 0.815 0.553 0.432
2 0.970 0.863 0.142
3 0.686 0.949 0.568
4 0.528 0.637 0.860
5 0.923 0.787 0.356
6 0.660 0.972 0.961
7 0.574 0.713 0.644
8 0.840 0.529 0.038
9 0.316 0.053 0.432
10 0.471 0.364 0.142
11 0.184 0.447 0.569
12 0.029 0.135 0.857
13 0.425 0.287 0.357
14 0.159 0.470 0.963
15 0.078 0.214 0.643
16 0.339 0.027 0.039

Each line gives the elements on the shared sites in that order, the space group before relaxing if it isn't P1, the number of arrangements that symmetry makes the same as this one, the relaxed volume in Å³/atom, and the energy in meV per atom above the lowest state of Si3SnHgSe9 that the search found. These are the 100 lowest of the 476, in no order.

Sn Si Si Sn Si Si Si Si Si Sn Si Si Si Si Si Sn, ×4, 27.42, +12.0
Si Si Si Sn Si Sn Si Si Si Sn Si Si Si Si Sn Si, ×4, 27.49, +12.4
Si Sn Si Si Si Sn Si Sn Sn Si Si Si Si Si Si Si, ×4, 27.36, +12.0
Si Si Si Si Si Sn Si Sn Si Si Si Si Si Sn Si Sn, P-1, ×1, 27.31, +5.8
Si Si Si Sn Si Sn Si Si Sn Si Si Si Si Si Si Sn, ×4, 27.35, +10.8
Si Si Si Sn Si Si Si Sn Si Si Si Si Si Si Sn Sn, ×4, 27.40, +11.9
Sn Si Si Sn Si Sn Si Sn Si Si Si Si Si Si Si Si, ×4, 27.38, +12.0
Si Sn Si Sn Si Si Si Si Si Si Si Si Sn Si Si Sn, ×4, 27.41, +12.4
Si Si Si Si Si Sn Si Si Si Sn Si Si Sn Si Si Sn, ×4, 27.36, +11.9
Si Sn Si Sn Si Si Si Si Sn Si Si Si Si Sn Si Si, ×4, 27.38, +12.0
Si Sn Si Si Si Sn Si Si Si Sn Si Si Si Si Si Sn, ×4, 27.46, +10.0
Si Si Si Sn Si Sn Si Sn Si Sn Si Si Si Si Si Si, ×4, 27.50, +10.5
Si Sn Si Sn Si Sn Si Sn Si Si Si Si Si Si Si Si, P-1, ×2, 27.51, +10.0
Si Si Si Sn Si Sn Si Sn Si Si Si Si Sn Si Si Si, ×4, 27.39, +12.4
Si Si Si Si Si Sn Si Si Sn Si Sn Si Si Si Si Sn, ×4, 27.19, +12.7
Si Sn Si Si Si Sn Si Si Si Si Si Si Sn Si Si Sn, ×4, 27.35, +12.9
Si Sn Si Sn Si Si Si Si Si Sn Si Si Si Si Si Sn, ×4, 27.54, +10.3
Si Si Si Si Si Sn Si Sn Si Sn Sn Si Si Si Si Si, ×4, 27.31, +11.5
Si Si Si Si Si Sn Si Sn Si Si Si Si Si Si Sn Sn, ×4, 27.28, +10.4
Sn Si Si Si Si Sn Si Si Si Sn Si Si Si Si Si Sn, ×4, 27.32, +11.3
Si Sn Si Sn Si Si Si Sn Sn Si Si Si Si Si Si Si, ×4, 27.44, +12.3
Si Si Si Si Si Sn Si Sn Sn Sn Si Si Si Si Si Si, ×4, 27.32, +12.3
Sn Sn Si Sn Si Si Si Si Si Si Si Si Si Si Si Sn, ×4, 27.37, +12.4
Si Sn Si Si Si Sn Sn Sn Si Si Si Si Si Si Si Si, ×4, 27.45, +12.7
Si Sn Si Si Si Sn Sn Si Si Si Si Si Si Sn Si Si, ×4, 27.41, +11.6
Si Si Si Si Si Sn Sn Sn Si Sn Si Si Si Si Si Si, ×4, 27.39, +12.7
Si Sn Si Si Si Sn Sn Si Si Si Si Si Si Si Si Sn, ×4, 27.36, +12.7
Si Si Si Si Sn Sn Si Sn Si Sn Si Si Si Si Si Si, ×4, 27.38, +12.5
Si Si Sn Si Si Sn Si Sn Si Sn Si Si Si Si Si Si, ×4, 27.36, +12.0
Si Sn Si Sn Si Si Si Si Si Sn Si Sn Si Si Si Si, P-1, ×1, 27.63, +8.3
Si Sn Si Sn Si Si Sn Si Si Si Si Si Si Si Si Sn, ×4, 27.43, +12.6
Si Sn Si Sn Si Si Si Si Si Sn Si Si Si Sn Si Si, ×4, 27.54, +9.8
Si Sn Si Si Si Sn Si Si Sn Si Si Si Si Si Si Sn, ×4, 27.32, +12.6
Si Sn Si Si Si Sn Si Si Si Sn Si Si Si Si Sn Si, ×4, 27.48, +11.8
Si Si Si Sn Si Sn Si Sn Sn Si Si Si Si Si Si Si, ×4, 27.37, +12.0
Sn Si Si Sn Si Sn Si Si Si Si Si Si Si Si Si Sn, ×4, 27.31, +11.0
Si Sn Si Sn Si Si Si Sn Si Si Si Si Sn Si Si Si, ×4, 27.45, +12.7
Sn Sn Si Sn Si Si Si Si Si Si Si Si Si Sn Si Si, ×4, 27.38, +12.2
Si Si Si Si Si Sn Si Sn Si Sn Si Si Sn Si Si Si, ×4, 27.35, +12.6
Sn Si Si Si Si Sn Si Si Si Sn Si Si Si Sn Si Si, ×4, 27.35, +11.4
Si Sn Si Si Si Sn Si Sn Si Sn Si Si Si Si Si Si, ×4, 27.49, +10.1
Si Si Si Sn Si Sn Si Si Si Sn Si Si Si Si Si Sn, P-1, ×2, 27.48, +8.8
Si Sn Si Sn Si Sn Si Si Si Si Si Si Si Si Si Sn, ×4, 27.45, +9.5
Si Si Si Sn Si Sn Si Si Si Si Si Si Sn Si Si Sn, ×4, 27.37, +11.3
Si Si Si Si Si Sn Si Sn Sn Si Sn Si Si Si Si Si, ×2, 27.19, +12.4
Si Sn Si Si Si Sn Si Sn Si Si Si Si Sn Si Si Si, ×4, 27.38, +12.2
Sn Sn Si Si Si Sn Si Si Si Si Si Si Si Sn Si Si, ×4, 27.38, +12.1
Si Sn Si Sn Si Si Si Sn Si Sn Si Si Si Si Si Si, ×4, 27.57, +11.2
Si Sn Si Sn Si Si Si Si Si Sn Si Si Si Si Sn Si, ×4, 27.55, +11.6
Sn Si Si Si Si Sn Si Sn Si Sn Si Si Si Si Si Si, ×4, 27.34, +12.0
Si Sn Si Si Si Sn Si Si Si Sn Si Si Si Sn Si Si, ×2, 27.48, +8.3
Si Sn Si Sn Si Si Si Si Sn Si Si Si Si Si Si Sn, ×4, 27.41, +11.9
Si Si Si Si Si Sn Si Si Sn Sn Si Si Si Si Si Sn, ×4, 27.36, +11.7
Si Sn Si Sn Si Si Sn Si Si Sn Si Si Si Si Si Si, ×4, 27.56, +12.5
Si Sn Si Si Si Sn Sn Si Si Sn Si Si Si Si Si Si, ×4, 27.49, +11.8
Si Si Si Si Si Sn Sn Sn Si Si Si Si Si Sn Si Si, ×4, 27.31, +10.8
Si Sn Si Sn Si Sn Si Si Si Sn Si Si Si Si Si Si, ×4, 27.57, +9.2
Si Si Si Si Si Sn Si Sn Si Sn Si Si Si Si Si Sn, ×4, 27.38, +8.9
Si Sn Si Sn Si Si Si Sn Si Si Si Si Si Si Si Sn, ×4, 27.46, +10.2
Si Si Si Sn Si Si Si Sn Si Si Si Si Sn Si Si Sn, ×4, 27.39, +11.9
Si Sn Si Sn Si Si Si Si Si Si Si Si Si Si Sn Sn, ×4, 27.43, +12.7
Sn Sn Si Sn Si Sn Si Si Si Si Si Si Si Si Si Si, ×4, 27.43, +12.8
Si Sn Si Sn Si Si Si Si Si Sn Sn Si Si Si Si Si, ×4, 27.50, +11.0
Si Si Si Si Si Sn Si Si Si Sn Si Si Si Si Sn Sn, ×4, 27.39, +11.6
Si Sn Si Sn Si Si Si Si Sn Sn Si Si Si Si Si Si, ×4, 27.51, +11.7
Sn Si Si Si Si Sn Si Sn Si Si Si Si Si Si Si Sn, ×4, 27.27, +10.5
Si Sn Si Sn Si Si Si Si Si Si Si Si Si Sn Si Sn, P-1, ×2, 27.41, +9.2
Si Sn Si Si Si Sn Si Si Sn Sn Si Si Si Si Si Si, ×4, 27.43, +11.8
Sn Si Si Sn Si Si Si Sn Si Si Si Si Si Si Si Sn, ×4, 27.35, +11.4
Sn Si Si Sn Si Sn Si Si Si Sn Si Si Si Si Si Si, ×4, 27.42, +11.9
Si Sn Si Si Si Sn Si Si Si Sn Sn Si Si Si Si Si, ×4, 27.43, +11.3
Si Si Si Sn Si Si Si Si Si Sn Si Si Si Si Sn Sn, ×4, 27.51, +12.7
Si Si Si Sn Si Si Si Sn Si Sn Si Si Si Si Si Sn, ×4, 27.49, +11.1
Si Si Si Si Si Sn Si Sn Sn Si Si Si Si Sn Si Si, ×4, 27.25, +10.3
Si Sn Si Si Si Sn Si Sn Si Si Si Si Si Si Si Sn, ×4, 27.39, +9.9
Si Si Si Si Si Sn Si Sn Si Si Si Si Sn Si Si Sn, ×4, 27.28, +10.2
Si Sn Si Sn Si Sn Si Si Si Si Si Si Sn Si Si Si, ×4, 27.46, +12.5
Si Sn Si Sn Si Si Si Si Sn Si Sn Si Si Si Si Si, P-1, ×2, 27.35, +12.2
Si Sn Si Si Si Sn Si Si Si Sn Si Si Sn Si Si Si, ×4, 27.45, +12.2
Sn Si Si Sn Si Si Si Sn Si Si Si Si Si Sn Si Si, ×4, 27.32, +12.4
Si Sn Si Sn Si Sn Si Si Sn Si Si Si Si Si Si Si, ×4, 27.43, +12.0
Si Si Si Si Si Sn Si Sn Si Sn Si Si Si Si Sn Si, ×4, 27.35, +11.7
Sn Sn Si Sn Si Si Si Si Si Sn Si Si Si Si Si Si, ×4, 27.48, +11.6
Si Si Si Si Si Sn Si Sn Sn Si Si Si Si Si Si Sn, ×4, 27.27, +10.1
Si Si Si Sn Si Si Si Sn Si Sn Si Si Si Sn Si Si, P-1, ×2, 27.46, +12.1
Si Si Si Sn Si Sn Si Si Si Si Si Si Si Si Sn Sn, ×4, 27.37, +11.7
Sn Si Si Si Si Si Si Sn Si Si Sn Si Si Sn Si Si, P-1, ×2, 27.19, +12.8
Sn Sn Si Si Si Sn Si Si Si Sn Si Si Si Si Si Si, ×4, 27.43, +12.1
Si Si Si Sn Si Si Si Sn Sn Si Si Si Si Si Si Sn, ×4, 27.38, +11.6
Si Si Si Si Si Sn Si Sn Si Sn Si Si Si Sn Si Si, ×4, 27.37, +8.5
Si Si Si Sn Si Sn Si Si Sn Sn Si Si Si Si Si Si, ×4, 27.47, +12.5
Si Sn Si Sn Si Si Si Si Si Sn Si Si Sn Si Si Si, ×4, 27.53, +12.5
Sn Si Si Si Si Sn Si Sn Si Si Si Si Si Sn Si Si, ×4, 27.28, +10.1
Si Si Si Sn Si Sn Si Sn Si Si Si Si Si Si Si Sn, ×4, 27.41, +7.9
Si Si Si Si Si Sn Sn Sn Si Si Si Si Si Si Si Sn, ×4, 27.31, +10.6
Si Si Si Sn Si Si Sn Sn Si Si Si Si Si Si Si Sn, ×4, 27.40, +12.6
Sn Si Sn Si Si Sn Si Si Si Sn Si Si Si Si Si Si, ×4, 27.31, +12.7
Si Sn Si Sn Sn Si Si Si Si Sn Si Si Si Si Si Si, ×4, 27.55, +12.4
Sn Si Si Sn Si Si Si Sn Si Si Si Sn Si Si Si Si, ×4, 27.45, +11.2
Si Sn Sn Sn Si Si Si Si Si Sn Si Si Si Si Si Si, ×4, 27.51, +11.7

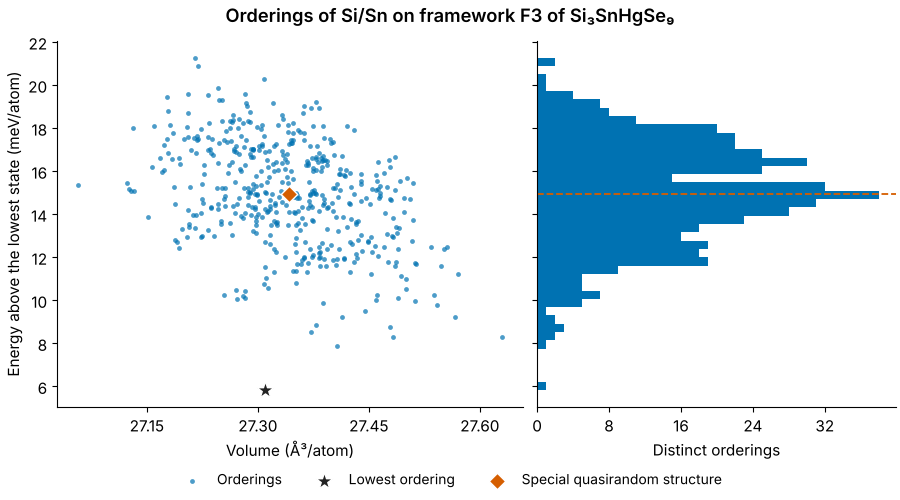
The 476 distinct orderings of Si/Sn in the 56-atom cell of framework F3 lie from +5.8 to +21.3 meV/atom once relaxed. The special quasirandom structure lies at +15.0. The mean over all arrangements is +14.9.
